# The orderings of LuTiFeIrPt on framework F3

LuTiFeIrPt is treated as an alloy, with no charges. This lists ways in which its elements can be arranged on one framework, each relaxed, atoms and cell together. These energies come from a learned interatomic potential, not from DFT, and are for static structures at zero pressure.

Framework F3 was taken from state S200. In its cell of 40 atoms, Ti and Lu share sites and Fe, Ir and Pt share sites, which gives 121821136479900 arrangements. With the shared sites taken as alike it has space group Cm, and 2 symmetry operations map the cell on itself. 1247 distinct ones were relaxed. A lattice cluster expansion proposed most of them, by importance sampling, but every energy is the potential's own. In 88 the atoms left the framework as they relaxed.

The mean cell, in Å and degrees: a 4.269, b 12.647, c 13.624, α 113.7, β 90.0, γ 99.7
Every site is shared.
The shared sites:
1 0.576 0.152 0.518
2 0.211 0.425 0.484
3 0.802 0.606 0.560
4 0.988 0.975 0.446
5 0.297 0.593 0.684
6 0.491 0.981 0.324
7 0.901 0.794 0.251
8 0.405 0.807 0.891
9 0.691 0.384 0.606
10 0.099 0.198 0.411
11 0.584 0.169 0.275
12 0.219 0.440 0.248
13 0.806 0.614 0.304
14 0.994 0.987 0.205
15 0.313 0.629 0.443
16 0.492 0.984 0.082
17 0.901 0.798 0.013
18 0.399 0.796 0.646
19 0.699 0.400 0.356
20 0.104 0.210 0.170
21 0.589 0.179 0.034
22 0.218 0.438 0.999
23 0.800 0.604 0.066
24 0.999 0.998 0.963
25 0.305 0.614 0.189
26 0.501 0.001 0.837
27 0.899 0.796 0.768
28 0.404 0.799 0.373
29 0.702 0.405 0.113
30 0.105 0.211 0.914
31 0.587 0.174 0.771
32 0.207 0.415 0.754
33 0.798 0.598 0.815
34 0.994 0.987 0.708
35 0.309 0.622 0.945
36 0.484 0.967 0.577
37 0.899 0.797 0.511
38 0.403 0.798 0.137
39 0.697 0.397 0.864
40 0.094 0.188 0.655

Each line gives the elements on the shared sites in that order, the space group before relaxing if it isn't P1, the number of arrangements that symmetry makes the same as this one, the relaxed volume in Å³/atom, and the energy in meV per atom above the lowest state of LuTiFeIrPt that the search found. These are the 100 lowest of the 1247, in no order.

Pt Pt Ir Pt Ti Ti Fe Ir Lu Lu Pt Pt Fe Ir Ti Ti Fe Fe Lu Lu Pt Ir Fe Ir Fe Ti Ti Fe Lu Lu Pt Pt Ir Ir Ti Ti Fe Ir Lu Lu, Cm, ×1, 16.56, +11.7
Pt Pt Ir Ir Ti Ti Fe Fe Lu Lu Pt Pt Fe Pt Ti Ti Fe Ir Lu Lu Pt Ir Fe Ir Fe Ti Ti Ir Lu Lu Pt Pt Ir Ir Ti Ti Fe Fe Lu Lu, Cm, ×1, 16.52, +12.7
Pt Pt Ir Ir Ti Ti Fe Ir Lu Lu Pt Pt Ir Ir Ti Ti Fe Ir Lu Lu Pt Pt Fe Ir Fe Ti Ti Fe Lu Lu Pt Pt Ir Fe Ti Ti Fe Fe Lu Lu, Cm, ×1, 16.46, +9.7
Pt Pt Ir Fe Ti Ti Fe Ir Lu Lu Pt Ir Fe Pt Ti Ti Fe Ir Lu Lu Pt Pt Fe Ir Fe Ti Ti Ir Lu Lu Pt Pt Ir Ir Ti Ti Fe Fe Lu Lu, Cm, ×1, 16.67, +9.7
Pt Pt Ir Fe Ti Ti Fe Ir Lu Lu Pt Pt Fe Ir Ti Ti Fe Ir Lu Lu Pt Pt Fe Ir Fe Ti Ti Ir Lu Lu Ir Pt Ir Pt Ti Ti Fe Fe Lu Lu, Cm, ×1, 16.64, +11.4
Pt Pt Ir Pt Ti Ti Fe Ir Lu Lu Ir Pt Fe Ir Ti Ti Fe Ir Lu Lu Pt Pt Fe Ir Fe Ti Ti Fe Lu Lu Pt Pt Ir Ir Ti Ti Fe Fe Lu Lu, Cm, ×1, 16.58, +10.1
Pt Pt Ir Ir Ti Ti Fe Fe Lu Lu Pt Pt Ir Ir Ti Ti Fe Fe Lu Lu Pt Pt Ir Ir Fe Ti Ti Fe Lu Lu Pt Pt Ir Ir Ti Ti Fe Fe Lu Lu, Cm, ×1, 16.34, +6.6
Pt Pt Ir Fe Ti Ti Fe Ir Lu Lu Pt Pt Fe Pt Ti Ti Fe Ir Lu Lu Ir Pt Fe Ir Fe Ti Ti Ir Lu Lu Pt Pt Ir Ir Ti Ti Fe Fe Lu Lu, Cm, ×1, 16.67, +11.7
Pt Pt Ir Ir Ti Ti Fe Ir Lu Lu Pt Pt Fe Ir Ti Ti Fe Fe Lu Lu Pt Pt Fe Ir Fe Ti Ti Ir Lu Lu Pt Pt Ir Ir Ti Ti Fe Fe Lu Lu, Cm, ×1, 16.49, +6.4
Pt Pt Ir Fe Ti Ti Fe Ir Lu Lu Pt Ir Fe Ir Ti Ti Fe Ir Lu Lu Pt Pt Fe Ir Fe Ti Ti Ir Lu Lu Pt Pt Ir Pt Ti Ti Fe Fe Lu Lu, Cm, ×1, 16.64, +7.6
Pt Pt Ir Ir Ti Ti Fe Ir Lu Lu Pt Pt Fe Ir Ti Ti Fe Ir Lu Lu Pt Ir Fe Ir Fe Ti Ti Fe Lu Lu Pt Pt Ir Pt Ti Ti Fe Fe Lu Lu, Cm, ×1, 16.57, +7.6
Pt Pt Ir Fe Ti Ti Fe Fe Lu Lu Pt Pt Ir Ir Ti Ti Fe Ir Lu Lu Pt Pt Ir Ir Fe Ti Ti Fe Lu Lu Pt Pt Ir Ir Ti Ti Fe Fe Lu Lu, Cm, ×1, 16.41, +9.5
Pt Pt Ir Ir Ti Ti Fe Fe Lu Lu Pt Pt Ir Fe Ti Ti Fe Ir Lu Lu Pt Pt Fe Ir Fe Ti Ti Fe Lu Lu Pt Pt Ir Ir Ti Ti Fe Ir Lu Lu, Cm, ×1, 16.48, +11.2
Pt Pt Ir Ir Ti Ti Fe Ir Lu Lu Pt Pt Fe Ir Ti Ti Fe Ir Lu Lu Pt Pt Fe Fe Fe Ti Ti Ir Lu Lu Pt Pt Ir Ir Ti Ti Fe Fe Lu Lu, Cm, ×1, 16.53, +10.7
Pt Pt Ir Fe Ti Ti Fe Fe Lu Lu Pt Pt Ir Ir Ti Ti Fe Ir Lu Lu Pt Pt Fe Ir Fe Ti Ti Fe Lu Lu Pt Pt Ir Ir Ti Ti Fe Ir Lu Lu, Cm, ×1, 16.47, +12.1
Pt Pt Ir Ir Ti Ti Fe Fe Lu Lu Pt Pt Fe Fe Ti Ti Fe Ir Lu Lu Pt Pt Ir Ir Fe Ti Ti Fe Lu Lu Pt Pt Ir Ir Ti Ti Fe Ir Lu Lu, Cm, ×1, 16.47, +10.7
Pt Pt Ir Ir Ti Ti Fe Fe Lu Lu Pt Pt Ir Fe Ti Ti Fe Ir Lu Lu Pt Pt Ir Ir Fe Ti Ti Fe Lu Lu Pt Pt Ir Ir Ti Ti Fe Fe Lu Lu, Cm, ×1, 16.41, +10.5
Pt Pt Ir Fe Ti Ti Fe Ir Lu Lu Pt Pt Fe Ir Ti Ti Fe Ir Lu Lu Pt Pt Fe Ir Fe Ti Ti Ir Lu Lu Pt Pt Ir Ir Ti Ti Fe Fe Lu Lu, Cm, ×1, 16.65, +2.6
Pt Pt Ir Ir Ti Ti Fe Ir Lu Lu Ir Pt Fe Ir Ti Ti Fe Fe Lu Lu Pt Pt Pt Ir Fe Ti Ti Fe Lu Lu Pt Pt Ir Ir Ti Ti Fe Fe Lu Lu, Cm, ×1, 16.42, +11.6
Pt Pt Ir Pt Ti Ti Fe Ir Lu Lu Pt Pt Ir Ir Ti Ti Fe Fe Lu Lu Pt Pt Fe Ir Fe Ti Ti Fe Lu Lu Pt Ir Ir Ir Ti Ti Fe Fe Lu Lu, Cm, ×1, 16.45, +12.2
Pt Pt Fe Ir Ti Ti Fe Ir Lu Lu Pt Pt Fe Ir Ti Ti Fe Ir Lu Lu Pt Pt Fe Ir Fe Ti Ti Ir Lu Lu Pt Pt Ir Ir Ti Ti Fe Fe Lu Lu, Cm, ×1, 16.55, +12.8
Ir Pt Ir Pt Ti Ti Fe Fe Lu Lu Pt Pt Fe Ir Ti Ti Fe Ir Lu Lu Pt Pt Ir Ir Fe Ti Ti Fe Lu Lu Pt Pt Ir Ir Ti Ti Fe Fe Lu Lu, Cm, ×1, 16.47, +12.8
Pt Pt Fe Ir Ti Ti Fe Fe Lu Lu Pt Pt Ir Ir Ti Ti Fe Ir Lu Lu Pt Pt Ir Ir Fe Ti Ti Fe Lu Lu Pt Pt Ir Ir Ti Ti Fe Fe Lu Lu, Cm, ×1, 16.41, +10.9
Pt Pt Ir Pt Ti Ti Fe Fe Lu Lu Pt Ir Fe Ir Ti Ti Fe Ir Lu Lu Pt Pt Ir Ir Fe Ti Ti Fe Lu Lu Pt Pt Ir Ir Ti Ti Fe Fe Lu Lu, Cm, ×1, 16.55, +8.2
Pt Pt Ir Ir Ti Ti Fe Ir Lu Lu Pt Pt Fe Ir Ti Ti Fe Ir Lu Lu Pt Pt Ir Fe Fe Ti Ti Fe Lu Lu Pt Pt Ir Ir Ti Ti Fe Fe Lu Lu, Cm, ×1, 16.46, +9.6
Pt Pt Ir Fe Ti Ti Fe Fe Lu Lu Pt Pt Fe Ir Ti Ti Fe Ir Lu Lu Pt Pt Ir Ir Fe Ti Ti Ir Lu Lu Pt Pt Ir Ir Ti Ti Fe Fe Lu Lu, Cm, ×1, 16.62, +3.2
Pt Pt Ir Fe Ti Ti Fe Fe Lu Lu Pt Pt Fe Ir Ti Ti Fe Ir Lu Lu Pt Pt Fe Ir Fe Ti Ti Ir Lu Lu Pt Pt Ir Ir Ti Ti Fe Ir Lu Lu, Cm, ×1, 16.68, +5.5
Pt Pt Ir Fe Ti Ti Fe Fe Lu Lu Pt Pt Ir Ir Ti Ti Fe Ir Lu Lu Pt Pt Fe Ir Fe Ti Ti Ir Lu Lu Pt Pt Ir Ir Ti Ti Fe Fe Lu Lu, Cm, ×1, 16.49, +10.1
Pt Pt Ir Fe Ti Ti Fe Ir Lu Lu Pt Pt Ir Ir Ti Ti Fe Ir Lu Lu Pt Pt Fe Ir Fe Ti Ti Fe Lu Lu Pt Pt Ir Ir Ti Ti Fe Fe Lu Lu, Cm, ×1, 16.48, +8.3
Pt Pt Ir Fe Ti Ti Fe Ir Lu Lu Pt Pt Fe Ir Ti Ti Fe Ir Lu Lu Pt Pt Fe Ir Fe Ti Ti Fe Lu Lu Pt Pt Ir Ir Ti Ti Fe Ir Lu Lu, Cm, ×1, 16.56, +9.0
Ir Pt Ir Ir Ti Ti Fe Ir Lu Lu Pt Pt Fe Ir Ti Ti Fe Ir Lu Lu Pt Pt Fe Pt Fe Ti Ti Fe Lu Lu Pt Pt Ir Ir Ti Ti Fe Fe Lu Lu, Cm, ×1, 16.52, +12.7
Pt Pt Ir Ir Ti Ti Fe Fe Lu Lu Ir Pt Pt Ir Ti Ti Fe Ir Lu Lu Pt Pt Fe Ir Fe Ti Ti Fe Lu Lu Pt Pt Ir Ir Ti Ti Fe Fe Lu Lu, Cm, ×1, 16.44, +11.9
Pt Pt Ir Fe Ti Ti Fe Ir Lu Lu Pt Pt Fe Ir Ti Ti Fe Ir Lu Lu Pt Pt Ir Ir Fe Ti Ti Fe Lu Lu Pt Pt Ir Ir Ti Ti Fe Fe Lu Lu, Cm, ×1, 16.50, +9.1
Pt Pt Ir Ir Ti Ti Fe Ir Lu Lu Pt Pt Fe Fe Ti Ti Fe Ir Lu Lu Pt Pt Fe Ir Fe Ti Ti Fe Lu Lu Pt Pt Ir Ir Ti Ti Fe Ir Lu Lu, Cm, ×1, 16.64, +4.4
Pt Pt Ir Ir Ti Ti Fe Ir Lu Lu Pt Pt Ir Fe Ti Ti Fe Ir Lu Lu Pt Pt Fe Ir Fe Ti Ti Fe Lu Lu Pt Pt Ir Ir Ti Ti Fe Fe Lu Lu, Cm, ×1, 16.49, +9.2
Ir Pt Ir Pt Ti Ti Fe Fe Lu Lu Pt Pt Fe Ir Ti Ti Fe Ir Lu Lu Pt Pt Fe Ir Fe Ti Ti Ir Lu Lu Pt Pt Ir Ir Ti Ti Fe Fe Lu Lu, Cm, ×1, 16.51, +11.9
Pt Pt Ir Ir Ti Ti Fe Fe Lu Lu Pt Pt Fe Ir Ti Ti Fe Ir Lu Lu Pt Ir Pt Ir Fe Ti Ti Fe Lu Lu Pt Pt Ir Ir Ti Ti Fe Fe Lu Lu, Cm, ×1, 16.42, +11.8
Pt Pt Fe Ir Ti Ti Fe Ir Lu Lu Pt Pt Ir Ir Ti Ti Fe Ir Lu Lu Pt Pt Fe Ir Fe Ti Ti Fe Lu Lu Pt Pt Ir Ir Ti Ti Fe Fe Lu Lu, Cm, ×1, 16.46, +10.2
Pt Pt Fe Ir Ti Ti Fe Ir Lu Lu Pt Pt Fe Ir Ti Ti Fe Ir Lu Lu Pt Pt Ir Ir Fe Ti Ti Fe Lu Lu Pt Pt Ir Ir Ti Ti Fe Fe Lu Lu, Cm, ×1, 16.46, +11.6
Pt Pt Ir Ir Ti Ti Fe Fe Lu Lu Pt Pt Fe Ir Ti Ti Fe Ir Lu Lu Pt Pt Fe Ir Fe Ti Ti Fe Lu Lu Pt Pt Ir Ir Ti Ti Ir Fe Lu Lu, Cm, ×1, 16.53, +9.6
Pt Pt Ir Pt Ti Ti Fe Ir Lu Lu Pt Ir Fe Ir Ti Ti Fe Ir Lu Lu Pt Pt Fe Ir Fe Ti Ti Fe Lu Lu Pt Pt Ir Ir Ti Ti Fe Fe Lu Lu, Cm, ×1, 16.58, +6.7
Ir Pt Ir Fe Ti Ti Fe Fe Lu Lu Pt Pt Fe Ir Ti Ti Fe Ir Lu Lu Pt Pt Pt Ir Fe Ti Ti Ir Lu Lu Pt Pt Ir Ir Ti Ti Fe Fe Lu Lu, Cm, ×1, 16.63, +6.4
Pt Pt Pt Fe Ti Ti Fe Ir Lu Lu Pt Pt Fe Ir Ti Ti Fe Ir Lu Lu Pt Pt Fe Ir Fe Ti Ti Ir Lu Lu Pt Ir Ir Ir Ti Ti Fe Fe Lu Lu, Cm, ×1, 16.65, +12.0
Pt Pt Ir Pt Ti Ti Fe Fe Lu Lu Pt Ir Fe Ir Ti Ti Fe Ir Lu Lu Pt Pt Fe Ir Fe Ti Ti Ir Lu Lu Pt Pt Ir Ir Ti Ti Fe Fe Lu Lu, Cm, ×1, 16.53, +7.1
Pt Pt Ir Ir Ti Ti Fe Fe Lu Lu Pt Ir Fe Ir Ti Ti Fe Ir Lu Lu Pt Pt Fe Ir Fe Ti Ti Fe Lu Lu Pt Pt Ir Pt Ti Ti Ir Fe Lu Lu, Cm, ×1, 16.53, +11.0
Pt Pt Ir Ir Ti Ti Fe Ir Lu Lu Pt Pt Fe Ir Ti Ti Fe Ir Lu Lu Pt Pt Fe Ir Fe Ti Ti Ir Lu Lu Pt Pt Ir Fe Ti Ti Fe Fe Lu Lu, Cm, ×1, 16.58, +9.0
Pt Pt Ir Ir Ti Ti Fe Fe Lu Lu Pt Pt Fe Pt Ti Ti Fe Ir Lu Lu Pt Ir Fe Ir Fe Ti Ti Fe Lu Lu Pt Pt Ir Ir Ti Ti Fe Ir Lu Lu, Cm, ×1, 16.52, +10.6
Pt Pt Ir Ir Ti Ti Fe Ir Lu Lu Pt Ir Fe Ir Ti Ti Fe Ir Lu Lu Pt Pt Fe Ir Fe Ti Ti Fe Lu Lu Pt Pt Pt Ir Ti Ti Fe Fe Lu Lu, Cm, ×1, 16.49, +13.0
Pt Pt Ir Ir Ti Ti Fe Ir Lu Lu Pt Ir Fe Ir Ti Ti Fe Fe Lu Lu Pt Pt Pt Ir Fe Ti Ti Fe Lu Lu Pt Pt Ir Ir Ti Ti Fe Fe Lu Lu, Cm, ×1, 16.42, +10.6
Ir Pt Ir Fe Ti Ti Fe Fe Lu Lu Pt Pt Fe Pt Ti Ti Fe Ir Lu Lu Pt Pt Ir Ir Fe Ti Ti Ir Lu Lu Pt Pt Ir Ir Ti Ti Fe Fe Lu Lu, Cm, ×1, 16.64, +9.7
Pt Pt Ir Fe Ti Ti Fe Ir Lu Lu Pt Pt Fe Ir Ti Ti Fe Ir Lu Lu Pt Pt Ir Ir Fe Ti Ti Ir Lu Lu Pt Pt Fe Ir Ti Ti Fe Fe Lu Lu, Cm, ×1, 16.65, +11.1
Ir Pt Ir Fe Ti Ti Fe Fe Lu Lu Pt Pt Fe Pt Ti Ti Fe Ir Lu Lu Pt Pt Fe Ir Fe Ti Ti Ir Lu Lu Pt Pt Ir Ir Ti Ti Fe Ir Lu Lu, Cm, ×1, 16.69, +10.7
Pt Pt Ir Ir Ti Ti Fe Fe Lu Lu Pt Pt Ir Ir Ti Ti Fe Ir Lu Lu Pt Ir Fe Ir Fe Ti Ti Fe Lu Lu Pt Pt Ir Pt Ti Ti Fe Fe Lu Lu, Cm, ×1, 16.44, +12.5
Pt Pt Ir Ir Ti Ti Fe Fe Lu Lu Pt Pt Ir Ir Ti Ti Fe Fe Lu Lu Pt Pt Fe Ir Fe Ti Ti Ir Lu Lu Pt Pt Ir Ir Ti Ti Fe Fe Lu Lu, Cm, ×1, 16.40, +11.4
Pt Pt Ir Ir Ti Ti Fe Fe Lu Lu Pt Pt Fe Ir Ti Ti Fe Fe Lu Lu Pt Pt Ir Ir Fe Ti Ti Ir Lu Lu Pt Pt Ir Ir Ti Ti Fe Fe Lu Lu, Cm, ×1, 16.42, +10.5
Pt Pt Pt Ir Ti Ti Fe Ir Lu Lu Pt Ir Fe Ir Ti Ti Fe Ir Lu Lu Pt Pt Fe Ir Fe Ti Ti Fe Lu Lu Pt Pt Ir Ir Ti Ti Fe Fe Lu Lu, Cm, ×1, 16.50, +12.2
Pt Pt Pt Fe Ti Ti Fe Ir Lu Lu Pt Pt Fe Ir Ti Ti Fe Ir Lu Lu Pt Ir Fe Ir Fe Ti Ti Ir Lu Lu Pt Pt Ir Ir Ti Ti Fe Fe Lu Lu, Cm, ×1, 16.65, +11.7
Pt Pt Ir Pt Ti Ti Fe Fe Lu Lu Ir Pt Fe Ir Ti Ti Fe Ir Lu Lu Pt Pt Ir Ir Fe Ti Ti Fe Lu Lu Pt Pt Ir Ir Ti Ti Fe Fe Lu Lu, Cm, ×1, 16.51, +11.7
Pt Pt Ir Ir Ti Ti Fe Ir Lu Lu Pt Pt Fe Ir Ti Ti Fe Fe Lu Lu Pt Pt Ir Ir Fe Ti Ti Fe Lu Lu Pt Pt Ir Ir Ti Ti Fe Fe Lu Lu, Cm, ×1, 16.41, +3.9
Pt Pt Ir Ir Ti Ti Fe Ir Lu Lu Pt Pt Fe Ir Ti Ti Fe Fe Lu Lu Pt Pt Pt Ir Fe Ti Ti Fe Lu Lu Ir Pt Ir Ir Ti Ti Fe Fe Lu Lu, Cm, ×1, 16.42, +11.3
Ir Pt Ir Fe Ti Ti Fe Fe Lu Lu Pt Pt Fe Ir Ti Ti Fe Ir Lu Lu Pt Pt Ir Ir Fe Ti Ti Ir Lu Lu Pt Pt Ir Pt Ti Ti Fe Fe Lu Lu, Cm, ×1, 16.63, +8.7
Pt Pt Ir Ir Ti Ti Fe Ir Lu Lu Pt Pt Ir Ir Ti Ti Fe Fe Lu Lu Pt Pt Fe Ir Fe Ti Ti Fe Lu Lu Pt Pt Ir Ir Ti Ti Fe Fe Lu Lu, Cm, ×1, 16.41, +2.8
Pt Pt Ir Ir Ti Ti Fe Ir Lu Lu Pt Pt Fe Ir Ti Ti Fe Fe Lu Lu Pt Pt Fe Ir Fe Ti Ti Fe Lu Lu Pt Pt Ir Ir Ti Ti Fe Ir Lu Lu, Cm, ×1, 16.50, +5.5
Pt Pt Ir Pt Ti Ti Fe Fe Lu Lu Pt Ir Fe Ir Ti Ti Fe Ir Lu Lu Pt Pt Fe Ir Fe Ti Ti Fe Lu Lu Pt Pt Ir Ir Ti Ti Ir Fe Lu Lu, Cm, ×1, 16.53, +12.3
Pt Pt Ir Ir Ti Ti Fe Ir Lu Lu Pt Pt Fe Ir Ti Ti Fe Ir Lu Lu Pt Pt Fe Ir Fe Ti Ti Fe Lu Lu Pt Pt Ir Ir Ti Ti Fe Fe Lu Lu, Cm, ×1, 16.49, +3.1
Pt Pt Ir Ir Ti Ti Fe Fe Lu Lu Pt Pt Fe Ir Ti Ti Fe Ir Lu Lu Pt Pt Fe Ir Fe Ti Ti Ir Lu Lu Pt Pt Ir Ir Ti Ti Fe Fe Lu Lu, Cm, ×1, 16.50, +4.2
Pt Pt Ir Pt Ti Ti Fe Ir Lu Lu Ir Pt Fe Ir Ti Ti Fe Fe Lu Lu Pt Pt Fe Ir Fe Ti Ti Ir Lu Lu Pt Pt Ir Ir Ti Ti Fe Fe Lu Lu, Cm, ×1, 16.50, +12.1
Pt Pt Ir Fe Ti Ti Fe Ir Lu Lu Pt Pt Ir Ir Ti Ti Fe Fe Lu Lu Pt Pt Ir Ir Fe Ti Ti Fe Lu Lu Pt Pt Ir Ir Ti Ti Fe Fe Lu Lu, Cm, ×1, 16.41, +10.5
Pt Pt Pt Fe Ti Ti Fe Fe Lu Lu Pt Ir Fe Ir Ti Ti Fe Ir Lu Lu Pt Pt Fe Ir Fe Ti Ti Ir Lu Lu Pt Pt Ir Ir Ti Ti Fe Ir Lu Lu, Cm, ×1, 16.68, +12.7
Pt Pt Ir Ir Ti Ti Fe Ir Lu Lu Pt Pt Fe Pt Ti Ti Fe Ir Lu Lu Pt Pt Fe Ir Fe Ti Ti Fe Lu Lu Ir Pt Ir Ir Ti Ti Fe Fe Lu Lu, Cm, ×1, 16.55, +11.3
Pt Pt Ir Fe Ti Ti Fe Ir Lu Lu Pt Ir Fe Ir Ti Ti Fe Ir Lu Lu Pt Pt Fe Ir Fe Ti Ti Pt Lu Lu Pt Pt Ir Ir Ti Ti Fe Fe Lu Lu, Cm, ×1, 16.64, +12.7
Pt Pt Ir Ir Ti Ti Fe Fe Lu Lu Pt Ir Fe Ir Ti Ti Fe Ir Lu Lu Pt Pt Fe Ir Fe Ti Ti Ir Lu Lu Pt Pt Ir Pt Ti Ti Fe Fe Lu Lu, Cm, ×1, 16.52, +6.9
Ir Pt Pt Fe Ti Ti Fe Fe Lu Lu Pt Pt Fe Ir Ti Ti Fe Ir Lu Lu Pt Pt Ir Ir Fe Ti Ti Ir Lu Lu Pt Pt Ir Ir Ti Ti Fe Fe Lu Lu, Cm, ×1, 16.63, +9.9
Pt Pt Ir Ir Ti Ti Fe Fe Lu Lu Pt Pt Pt Ir Ti Ti Fe Ir Lu Lu Pt Ir Fe Ir Fe Ti Ti Fe Lu Lu Pt Pt Ir Ir Ti Ti Fe Fe Lu Lu, Cm, ×1, 16.43, +10.3
Ir Pt Ir Ir Ti Ti Fe Ir Lu Lu Pt Pt Fe Pt Ti Ti Fe Ir Lu Lu Pt Pt Fe Ir Fe Ti Ti Fe Lu Lu Pt Pt Ir Ir Ti Ti Fe Fe Lu Lu, Cm, ×1, 16.54, +12.2
Pt Pt Pt Ir Ti Ti Fe Fe Lu Lu Pt Pt Fe Ir Ti Ti Fe Ir Lu Lu Pt Ir Fe Ir Fe Ti Ti Ir Lu Lu Pt Pt Ir Ir Ti Ti Fe Fe Lu Lu, Cm, ×1, 16.50, +12.4
Pt Pt Ir Pt Ti Ti Fe Ir Lu Lu Pt Pt Fe Ir Ti Ti Fe Ir Lu Lu Pt Pt Fe Ir Fe Ti Ti Fe Lu Lu Pt Ir Ir Ir Ti Ti Fe Fe Lu Lu, Cm, ×1, 16.58, +9.5
Pt Pt Ir Fe Ti Ti Fe Ir Lu Lu Pt Pt Fe Ir Ti Ti Fe Fe Lu Lu Pt Pt Ir Ir Fe Ti Ti Ir Lu Lu Pt Pt Ir Ir Ti Ti Fe Fe Lu Lu, Cm, ×1, 16.61, +5.2
Pt Pt Ir Ir Ti Ti Fe Ir Lu Lu Pt Pt Fe Fe Ti Ti Fe Fe Lu Lu Pt Pt Ir Ir Fe Ti Ti Ir Lu Lu Pt Pt Ir Ir Ti Ti Fe Fe Lu Lu, Cm, ×1, 16.48, +12.4
Pt Pt Ir Fe Ti Ti Fe Ir Lu Lu Pt Pt Ir Ir Ti Ti Fe Fe Lu Lu Pt Pt Fe Ir Fe Ti Ti Ir Lu Lu Pt Pt Ir Ir Ti Ti Fe Fe Lu Lu, Cm, ×1, 16.47, +10.6
Ir Pt Ir Ir Ti Ti Fe Fe Lu Lu Pt Pt Fe Ir Ti Ti Fe Ir Lu Lu Pt Pt Ir Ir Fe Ti Ti Fe Lu Lu Pt Pt Ir Pt Ti Ti Fe Fe Lu Lu, Cm, ×1, 16.47, +12.2
Ir Pt Pt Fe Ti Ti Fe Ir Lu Lu Pt Pt Fe Ir Ti Ti Fe Ir Lu Lu Pt Pt Fe Ir Fe Ti Ti Ir Lu Lu Pt Pt Ir Ir Ti Ti Fe Fe Lu Lu, Cm, ×1, 16.67, +10.0
Pt Pt Ir Ir Ti Ti Fe Fe Lu Lu Pt Ir Fe Ir Ti Ti Fe Ir Lu Lu Pt Pt Fe Ir Fe Ti Ti Fe Lu Lu Pt Pt Ir Pt Ti Ti Fe Ir Lu Lu, Cm, ×1, 16.58, +10.8
Pt Pt Ir Ir Ti Ti Fe Ir Lu Lu Pt Pt Ir Pt Ti Ti Fe Fe Lu Lu Pt Pt Fe Ir Fe Ti Ti Fe Lu Lu Pt Ir Ir Ir Ti Ti Fe Fe Lu Lu, Cm, ×1, 16.46, +12.6
Pt Pt Pt Ir Ti Ti Fe Ir Lu Lu Pt Pt Fe Ir Ti Ti Fe Ir Lu Lu Pt Ir Fe Ir Fe Ti Ti Fe Lu Lu Pt Pt Ir Ir Ti Ti Fe Fe Lu Lu, Cm, ×1, 16.50, +12.3
Pt Pt Ir Ir Ti Ti Fe Fe Lu Lu Pt Ir Fe Ir Ti Ti Fe Ir Lu Lu Pt Pt Ir Ir Fe Ti Ti Fe Lu Lu Pt Pt Ir Pt Ti Ti Fe Fe Lu Lu, Cm, ×1, 16.55, +7.4
Pt Pt Pt Fe Ti Ti Fe Ir Lu Lu Pt Ir Fe Ir Ti Ti Fe Ir Lu Lu Pt Pt Fe Ir Fe Ti Ti Ir Lu Lu Pt Pt Ir Ir Ti Ti Fe Fe Lu Lu, Cm, ×1, 16.66, +10.2
Pt Pt Ir Ir Ti Ti Fe Ir Lu Lu Pt Pt Fe Ir Ti Ti Fe Ir Lu Lu Pt Pt Fe Pt Fe Ti Ti Fe Lu Lu Pt Ir Ir Ir Ti Ti Fe Fe Lu Lu, Cm, ×1, 16.52, +12.1
Pt Pt Ir Ir Ti Ti Fe Ir Lu Lu Pt Pt Fe Ir Ti Ti Fe Fe Lu Lu Pt Pt Fe Ir Fe Ti Ti Fe Lu Lu Pt Pt Ir Ir Ti Ti Ir Fe Lu Lu, Cm, ×1, 16.54, +10.2
Pt Pt Ir Ir Ti Ti Fe Ir Lu Lu Pt Pt Fe Ir Ti Ti Fe Ir Lu Lu Pt Pt Ir Ir Fe Ti Ti Fe Lu Lu Pt Pt Fe Ir Ti Ti Fe Fe Lu Lu, Cm, ×1, 16.46, +10.1
Pt Pt Ir Ir Ti Ti Fe Fe Lu Lu Pt Ir Fe Pt Ti Ti Fe Ir Lu Lu Pt Pt Fe Ir Fe Ti Ti Fe Lu Lu Pt Pt Ir Ir Ti Ti Fe Ir Lu Lu, Cm, ×1, 16.51, +11.5
Pt Pt Ir Pt Ti Ti Fe Fe Lu Lu Pt Pt Fe Ir Ti Ti Fe Ir Lu Lu Pt Ir Fe Ir Fe Ti Ti Ir Lu Lu Pt Pt Ir Ir Ti Ti Fe Fe Lu Lu, Cm, ×1, 16.51, +8.3
Pt Pt Ir Ir Ti Ti Fe Fe Lu Lu Pt Ir Fe Ir Ti Ti Fe Ir Lu Lu Pt Pt Pt Ir Fe Ti Ti Fe Lu Lu Pt Pt Ir Ir Ti Ti Fe Fe Lu Lu, Cm, ×1, 16.42, +9.2
Pt Pt Ir Fe Ti Ti Fe Fe Lu Lu Pt Pt Fe Ir Ti Ti Fe Ir Lu Lu Pt Pt Fe Ir Fe Ti Ti Ir Lu Lu Pt Pt Ir Ir Ti Ti Ir Fe Lu Lu, Cm, ×1, 16.58, +10.0
Pt Pt Ir Pt Ti Ti Fe Ir Lu Lu Pt Pt Fe Ir Ti Ti Fe Ir Lu Lu Pt Ir Fe Ir Fe Ti Ti Fe Lu Lu Pt Pt Ir Ir Ti Ti Fe Fe Lu Lu, Cm, ×1, 16.58, +8.2
Pt Pt Ir Ir Ti Ti Fe Fe Lu Lu Pt Pt Fe Ir Ti Ti Fe Ir Lu Lu Pt Pt Ir Ir Fe Ti Ti Fe Lu Lu Pt Pt Ir Ir Ti Ti Fe Fe Lu Lu, Cm, ×1, 16.41, +2.7
Pt Pt Ir Ir Ti Ti Fe Fe Lu Lu Pt Pt Fe Ir Ti Ti Fe Ir Lu Lu Pt Pt Pt Ir Fe Ti Ti Fe Lu Lu Ir Pt Ir Ir Ti Ti Fe Fe Lu Lu, Cm, ×1, 16.42, +10.3
Pt Pt Ir Fe Ti Ti Fe Ir Lu Lu Pt Pt Fe Ir Ti Ti Fe Ir Lu Lu Pt Pt Ir Fe Fe Ti Ti Ir Lu Lu Pt Pt Ir Ir Ti Ti Fe Fe Lu Lu, Cm, ×1, 16.65, +11.4
Pt Pt Ir Ir Ti Ti Fe Fe Lu Lu Pt Pt Ir Ir Ti Ti Fe Ir Lu Lu Pt Pt Fe Ir Fe Ti Ti Fe Lu Lu Pt Pt Ir Ir Ti Ti Fe Fe Lu Lu, Cm, ×1, 16.41, +3.9
Pt Pt Ir Ir Ti Ti Fe Fe Lu Lu Pt Pt Fe Ir Ti Ti Fe Ir Lu Lu Pt Pt Fe Ir Fe Ti Ti Fe Lu Lu Pt Pt Ir Ir Ti Ti Fe Ir Lu Lu, Cm, ×1, 16.48, +6.8

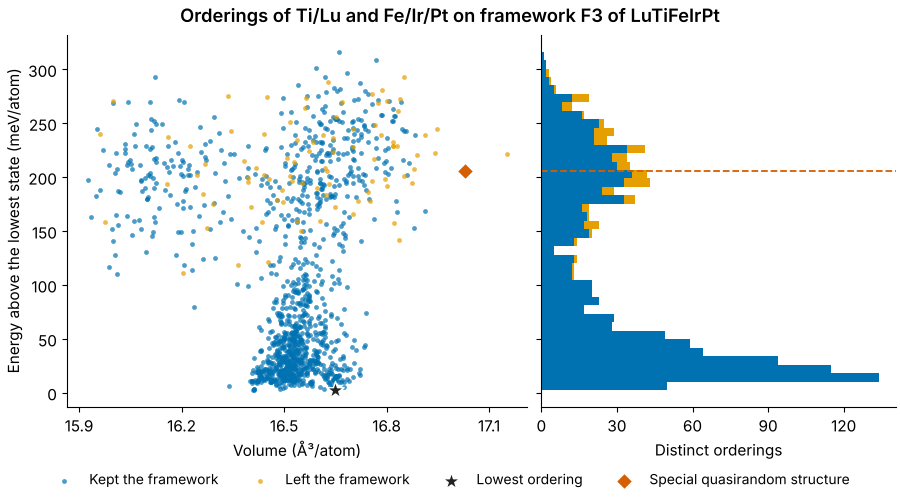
A sample of 1,247 orderings of Ti/Lu and Fe/Ir/Pt in the 40-atom cell of framework F3, weighted towards low energies, lies from +2.6 to +316.5 meV/atom once relaxed. The special quasirandom structure lies at +205.8. In 88 the atoms left the framework.
